# Permittivity and Born charges: LiGaPdI4, polymorph S1

The nominal charges in LiGaPdI4 are Li +1, Ga +1, Pd +2 and I -1.

## The electrons' response

A steady field polarises the electrons while the nuclei stay where they are. Density-functional perturbation theory gives that response, local fields included, here in r²SCAN in our DFT code, starting from a mesh of 3×3×2 k-points. The cell is the one that was relaxed for the vibrations, in r²SCAN+rVV10, and the axes are its Cartesian ones. The gap in this run is 0.80 eV.

It returned the following, as our script lays it out, with the sites numbered from 0 in the order Li1, Li2, Li3, Li4, Ga1, Ga2, Ga3, Ga4, Pd1, Pd2, Pd3, Pd4, I1, I2, I3, I4, I5, I6, I7, I8, I9, I10, I11, I12, I13, I14, I15, I16.

```
  ε∞ (high-frequency dielectric tensor):
        5.777720     0.000000    -0.000000
        0.000000     5.777720     0.000000
       -0.000000     0.000000     7.276686
  Born effective charges Z* (e; rows j = field, columns β = displacement):
    site 0:
          1.693723    -0.000000     0.414836
         -0.000000     0.862130    -0.000000
          0.150530     0.000000     1.165876
    site 1:
          0.862130    -0.000000     0.000000
         -0.000000     1.693723    -0.414836
          0.000000    -0.150530     1.165876
    site 2:
          0.862130     0.000000    -0.000000
          0.000000     1.693723     0.414836
         -0.000000     0.150530     1.165876
    site 3:
          1.693723    -0.000000    -0.414836
         -0.000000     0.862130    -0.000000
         -0.150530     0.000000     1.165876
    site 4:
          2.961546    -0.000000    -0.000000
         -0.000000     2.643469    -0.243672
         -0.000000    -0.276576     3.861754
    site 5:
          2.961546    -0.000000     0.000000
         -0.000000     2.643469     0.243672
          0.000000     0.276576     3.861754
    site 6:
          2.643469     0.000000     0.243672
          0.000000     2.961546    -0.000000
          0.276576    -0.000000     3.861754
    site 7:
          2.643469     0.000000    -0.243672
          0.000000     2.961546    -0.000000
         -0.276576    -0.000000     3.861754
    site 8:
         -0.206595    -0.031636    -0.095216
         -0.031636    -0.206595    -0.095216
         -0.733636    -0.733636    -0.971769
    site 9:
         -0.206595     0.031636     0.095216
          0.031636    -0.206595    -0.095216
          0.733636    -0.733636    -0.971769
    site 10:
         -0.206595     0.031636    -0.095216
          0.031636    -0.206595     0.095216
         -0.733636     0.733636    -0.971769
    site 11:
         -0.206595    -0.031636     0.095216
         -0.031636    -0.206595     0.095216
          0.733636     0.733636    -0.971769
    site 12:
         -1.232305     0.216361     0.060653
          0.462583    -1.012307    -0.078558
         -0.025553     0.134418    -1.035470
    site 13:
         -1.232305     0.216361    -0.060653
          0.462583    -1.012307     0.078558
          0.025553    -0.134418    -1.035470
    site 14:
         -1.012307    -0.462583     0.078558
         -0.216361    -1.232305     0.060653
         -0.134418    -0.025553    -1.035470
    site 15:
         -1.012307    -0.462583    -0.078558
         -0.216361    -1.232305    -0.060653
          0.134418     0.025553    -1.035470
    site 16:
         -1.157683    -0.097995     0.083801
          0.084713    -0.471544    -0.054645
          0.461608     0.144852    -0.992460
    site 17:
         -0.471544    -0.084713    -0.054645
          0.097995    -1.157683    -0.083801
          0.144852    -0.461608    -0.992460
    site 18:
         -1.157683    -0.097995    -0.083801
          0.084713    -0.471544     0.054645
         -0.461608    -0.144852    -0.992460
    site 19:
         -0.471544    -0.084713     0.054645
          0.097995    -1.157683     0.083801
         -0.144852     0.461608    -0.992460
    site 20:
         -1.012307     0.462583     0.078558
          0.216361    -1.232305    -0.060653
         -0.134418     0.025553    -1.035470
    site 21:
         -1.012307     0.462583    -0.078558
          0.216361    -1.232305     0.060653
          0.134418    -0.025553    -1.035470
    site 22:
         -1.232305    -0.216361     0.060653
         -0.462583    -1.012307     0.078558
         -0.025553    -0.134418    -1.035470
    site 23:
         -1.232305    -0.216361    -0.060653
         -0.462583    -1.012307    -0.078558
          0.025553     0.134418    -1.035470
    site 24:
         -1.157683     0.097995     0.083801
         -0.084713    -0.471544     0.054645
          0.461608    -0.144852    -0.992460
    site 25:
         -0.471544     0.084713    -0.054645
         -0.097995    -1.157683     0.083801
          0.144852     0.461608    -0.992460
    site 26:
         -0.471544     0.084713     0.054645
         -0.097995    -1.157683    -0.083801
         -0.144852    -0.461608    -0.992460
    site 27:
         -1.157683     0.097995    -0.083801
         -0.084713    -0.471544    -0.054645
         -0.461608     0.144852    -0.992460
  Z* charge neutrality: 0.01606759 e pre-enforcement
  ε∞ is read to err by 0.024863, Z* by 0.019998 e
```

This build chooses its own k-points for the field. Its relative estimates, times the values, put the error of ε∞ at 0.0249 and that of the charges at 0.02 e.

The principal values of the electronic permittivity ε∞ are 5.778, 5.778 and 7.277, with a mean of 6.277. Their square roots, 2.404, 2.404 and 2.698, are the refractive indices well below the gap and above the vibrations.

## Born charges

A Born charge Z*(αβ) is the dipole along α that appears for each Å that the atom moves along β, which is also the force along β in a field along α. The charges have to sum to zero over the cell. Our DFT code's raw ones missed that by 0.016 e, which it took off itself. The printed tensors come to the following in e, for one atom of each site:

| Site | Atoms | Mean | Principal values of the symmetric part |
| --- | --- | --- | --- |
| Li1 | 4 | 1.241 | 0.86 1.04 1.82 |
| Ga1 | 4 | 3.156 | 2.59 2.96 3.91 |
| Pd1 | 4 | -0.462 | -1.30 -0.17 0.09 |
| I1 | 8 | -1.093 | -1.48 -1.04 -0.76 |
| I5 | 8 | -0.874 | -1.36 -0.79 -0.47 |

The mean Born charges are +1.24 on Li (nominally +1), +3.16 on Ga (nominally +1), -0.46 on Pd (nominally +2) and -0.98 on I (nominally -1). A Born charge differs from the ion's own charge because electrons shift along the bonds as their lengths change. The nominal charges are only those assumed for the formula, and needn't be the ions' own.

## The lattice's part

In a slow field the ions move too, along the modes that were calculated for the vibrations at Γ. A mode with the mass-weighted eigenvector e has the dipole p(α) = Σ Z*(αβ) e(β)/√m, summed over the atoms, and adds 4π(e²/4πε₀) p(α) p(β)/(V ω²) to the permittivity, where e²/4πε₀ = 14.400 eV Å.

For the mode that adds most, at 28 cm⁻¹ (A2), |p|² is 0.26728 e²/amu, ω² is 0.00297 eV/Å²/amu and V is 849.12 Å³. So it adds 4π × 14.400 × 0.26728/(849.12 × 0.00297) = 19.174 to the trace, or 6.391 to the mean. All the real modes that carry a dipole follow.

| cm⁻¹ | Symmetry | Dipole p (e/√amu) | Δε xx | yy | zz | yz | xz | xy | Mean |
| --- | --- | --- | --- | --- | --- | --- | --- | --- | --- |
| 28.4 | A2 | 0.0000 0.0000 0.5170 | 0.000 | 0.000 | 19.174 | 0.000 | 0.000 | 0.000 | 6.391 |
| 35.8 | E | 0.0003 0.0069 0.0000; -0.0069 0.0003 0.0000 | 0.002 | 0.002 | 0.000 | 0.000 | 0.000 | 0.000 | 0.001 |
| 38.7 | A2 | 0.0000 0.0000 -0.0485 | 0.000 | 0.000 | 0.091 | 0.000 | 0.000 | 0.000 | 0.030 |
| 45.2 | E | -0.0425 -0.0073 0.0000; -0.0073 0.0425 0.0000 | 0.053 | 0.053 | 0.000 | 0.000 | 0.000 | 0.000 | 0.035 |
| 48.3 | A2 | 0.0000 0.0000 0.3410 | 0.000 | 0.000 | 2.884 | 0.000 | 0.000 | 0.000 | 0.961 |
| 52.8 | E | 0.0340 -0.0044 0.0000; -0.0044 -0.0340 0.0000 | 0.025 | 0.025 | 0.000 | 0.000 | 0.000 | 0.000 | 0.016 |
| 55.8 | E | -0.0153 0.0017 0.0000; -0.0017 -0.0153 0.0000 | 0.004 | 0.004 | 0.000 | 0.000 | 0.000 | 0.000 | 0.003 |
| 58.1 | A2 | 0.0000 0.0000 0.0628 | 0.000 | 0.000 | 0.068 | 0.000 | 0.000 | 0.000 | 0.023 |
| 59.9 | E | -0.0244 0.0166 0.0000; 0.0166 0.0244 0.0000 | 0.014 | 0.014 | 0.000 | 0.000 | 0.000 | 0.000 | 0.009 |
| 65.8 | E | 0.1044 -0.0123 0.0000; 0.0123 0.1044 0.0000 | 0.148 | 0.148 | 0.000 | 0.000 | 0.000 | 0.000 | 0.099 |
| 67.1 | A2 | 0.0000 0.0000 -0.0128 | 0.000 | 0.000 | 0.002 | 0.000 | 0.000 | 0.000 | 0.001 |
| 68.6 | E | 0.1915 -0.0592 0.0000; -0.0592 -0.1915 0.0000 | 0.495 | 0.495 | 0.000 | 0.000 | 0.000 | 0.000 | 0.330 |
| 76.5 | A2 | 0.0000 0.0000 0.1571 | 0.000 | 0.000 | 0.245 | 0.000 | 0.000 | 0.000 | 0.082 |
| 77.5 | E | 0.0586 0.0301 0.0000; -0.0301 0.0586 0.0000 | 0.042 | 0.042 | 0.000 | 0.000 | 0.000 | 0.000 | 0.028 |
| 81.3 | E | 0.1107 0.0024 0.0000; -0.0024 0.1107 0.0000 | 0.107 | 0.107 | 0.000 | 0.000 | 0.000 | 0.000 | 0.072 |
| 84.9 | E | 0.0842 0.0708 0.0000; 0.0708 -0.0842 0.0000 | 0.097 | 0.097 | 0.000 | 0.000 | 0.000 | 0.000 | 0.065 |
| 102.0 | E | -0.0418 0.0003 0.0000; -0.0003 -0.0418 0.0000 | 0.010 | 0.010 | 0.000 | 0.000 | 0.000 | 0.000 | 0.006 |
| 114.5 | E | 0.0005 0.0165 0.0000; 0.0165 -0.0005 0.0000 | 0.001 | 0.001 | 0.000 | 0.000 | 0.000 | 0.000 | 0.001 |
| 137.6 | E | -0.1684 -0.0160 0.0000; -0.0160 0.1684 0.0000 | 0.088 | 0.088 | 0.000 | 0.000 | 0.000 | 0.000 | 0.058 |
| 142.2 | A2 | 0.0000 0.0000 -0.5644 | 0.000 | 0.000 | 0.912 | 0.000 | 0.000 | 0.000 | 0.304 |
| 159.6 | A2 | 0.0000 0.0000 0.7237 | 0.000 | 0.000 | 1.192 | 0.000 | 0.000 | 0.000 | 0.397 |
| 161.0 | E | 0.1463 -0.0729 0.0000; 0.0729 0.1463 0.0000 | 0.060 | 0.060 | 0.000 | 0.000 | 0.000 | 0.000 | 0.040 |
| 170.4 | E | -0.0940 0.2516 0.0000; -0.2516 -0.0940 0.0000 | 0.144 | 0.144 | 0.000 | 0.000 | 0.000 | 0.000 | 0.096 |
| 170.5 | A2 | 0.0000 0.0000 -0.5244 | 0.000 | 0.000 | 0.548 | 0.000 | 0.000 | 0.000 | 0.183 |
| 174.2 | E | -0.2971 0.5569 0.0000; -0.5569 -0.2971 0.0000 | 0.761 | 0.761 | 0.000 | 0.000 | 0.000 | 0.000 | 0.507 |
| 180.7 | E | 0.1224 0.6155 0.0000; -0.6155 0.1224 0.0000 | 0.699 | 0.699 | 0.000 | 0.000 | 0.000 | 0.000 | 0.466 |
| 187.9 | A2 | 0.0000 0.0000 0.4471 | 0.000 | 0.000 | 0.328 | 0.000 | 0.000 | 0.000 | 0.109 |
| 212.3 | E | -0.0015 0.1050 0.0000; -0.1050 -0.0015 0.0000 | 0.014 | 0.014 | 0.000 | 0.000 | 0.000 | 0.000 | 0.009 |
| 219.2 | E | 0.2853 0.5932 0.0000; 0.5932 -0.2853 0.0000 | 0.522 | 0.522 | 0.000 | 0.000 | 0.000 | 0.000 | 0.348 |
| 230.2 | A2 | 0.0000 0.0000 0.3822 | 0.000 | 0.000 | 0.160 | 0.000 | 0.000 | 0.000 | 0.053 |
| 253.6 | E | -0.4837 -0.0290 0.0000; 0.0290 -0.4837 0.0000 | 0.212 | 0.212 | 0.000 | 0.000 | 0.000 | 0.000 | 0.141 |

With ε∞, the static permittivity is:

```
 9.276   0.000   0.000
 0.000   9.276   0.000
 0.000   0.000  32.881
```

Its principal values are 9.28, 9.28 and 32.88, with a mean of 17.14, of which the lattice gives 63%. It is the value at fixed cell shape, harmonic and at 0 K.

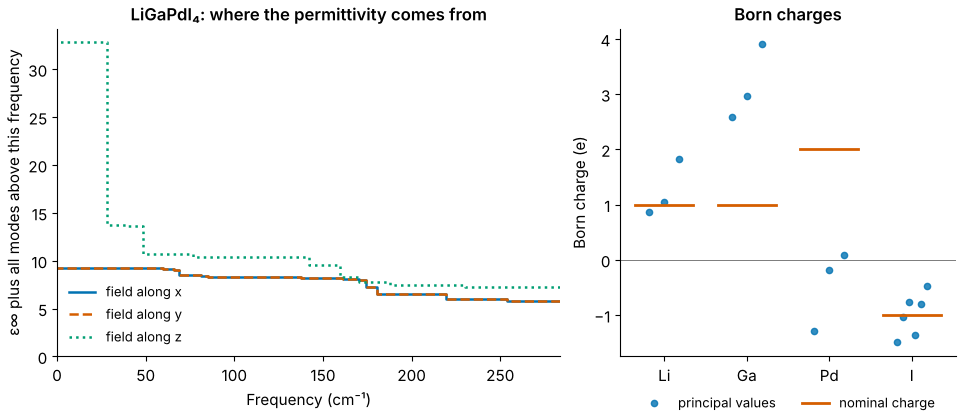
Left: the diagonal entries of the permittivity of polymorph S1 of LiGaPdI4, as ε∞ plus what each real polar mode adds, summed from the highest mode down, so that they reach the static values at zero frequency. Right: the three principal values of the Born charge of each site, by element.

## Longitudinal modes

A long longitudinal wave of polarisation carries its own field, which stiffens it. For a wave along the unit vector q, the dynamical matrix gains 4π(e²/4πε₀) (q·p)(q·p)′/(V q·ε∞·q) between any two polar modes. The table has the polar modes' frequencies in cm⁻¹, in order, without that field and for waves along each axis. A row needn't be one mode throughout, since the field mixes them.

| No field | q along x | q along y | q along z |
| --- | --- | --- | --- |
| 28.4 | 28.4 | 28.4 | 35.8 |
| 35.8 | 35.8 | 35.8 | 35.8 |
| 35.8 | 35.8 | 35.8 | 38.3 |
| 38.7 | 38.7 | 38.7 | 40.2 |
| 45.2 | 45.2 | 45.2 | 45.2 |
| 45.2 | 45.3 | 45.3 | 45.2 |
| 48.3 | 48.3 | 48.3 | 52.8 |
| 52.8 | 52.8 | 52.8 | 52.8 |
| 52.8 | 52.9 | 52.9 | 55.8 |
| 55.8 | 55.8 | 55.8 | 55.8 |
| 55.8 | 55.8 | 55.8 | 57.2 |
| 58.1 | 58.1 | 58.1 | 59.9 |
| 59.9 | 59.9 | 59.9 | 59.9 |
| 59.9 | 60.0 | 60.0 | 60.3 |
| 65.8 | 65.8 | 65.8 | 65.8 |
| 65.8 | 66.1 | 66.1 | 65.8 |
| 67.1 | 67.1 | 67.1 | 67.1 |
| 68.6 | 68.6 | 68.6 | 68.6 |
| 68.6 | 70.5 | 70.5 | 68.6 |
| 76.5 | 76.5 | 76.5 | 77.5 |
| 77.5 | 77.5 | 77.5 | 77.5 |
| 77.5 | 77.7 | 77.7 | 77.9 |
| 81.3 | 81.3 | 81.3 | 81.3 |
| 81.3 | 81.8 | 81.8 | 81.3 |
| 84.9 | 84.9 | 84.9 | 84.9 |
| 84.9 | 85.6 | 85.6 | 84.9 |
| 102.0 | 102.0 | 102.0 | 102.0 |
| 102.0 | 102.1 | 102.1 | 102.0 |
| 114.5 | 114.5 | 114.5 | 114.5 |
| 114.5 | 114.5 | 114.5 | 114.5 |
| 137.6 | 137.6 | 137.6 | 137.6 |
| 137.6 | 138.2 | 138.2 | 137.6 |
| 142.2 | 142.2 | 142.2 | 146.1 |
| 159.6 | 159.6 | 159.6 | 161.0 |
| 161.0 | 161.0 | 161.0 | 161.0 |
| 161.0 | 161.3 | 161.3 | 165.7 |
| 170.4 | 170.4 | 170.4 | 170.4 |
| 170.4 | 170.5 | 170.5 | 170.4 |
| 170.5 | 170.8 | 170.8 | 174.2 |
| 174.2 | 174.2 | 174.2 | 174.2 |
| 174.2 | 177.1 | 177.1 | 179.9 |
| 180.7 | 180.7 | 180.7 | 180.7 |
| 180.7 | 187.9 | 187.9 | 180.7 |
| 187.9 | 193.7 | 193.7 | 199.1 |
| 212.3 | 212.3 | 212.3 | 212.3 |
| 212.3 | 212.5 | 212.5 | 212.3 |
| 219.2 | 219.2 | 219.2 | 219.2 |
| 219.2 | 230.2 | 230.2 | 219.2 |
| 230.2 | 231.6 | 231.6 | 234.7 |
| 253.6 | 253.6 | 253.6 | 253.6 |
| 253.6 | 262.2 | 262.2 | 253.6 |

The Lyddane–Sachs–Teller relation checks the bookkeeping: the product of the squared frequencies with the field, over that without it, has to equal ε(0)/ε∞ along q. Along x the product is 1.605, and 9.276/5.778 = 1.605. Along y the product is 1.605, and 9.276/5.778 = 1.605. Along z the product is 4.519, and 32.881/7.277 = 4.519.

Over all directions the highest polar vibration reaches 262 cm⁻¹, against 254 without the field.

## Error bars

The mean of ε∞ is 6.28 ± 0.03. Worked out again, it changes by 0.025 with ε∞ raised by the program's estimate of its error.

The mean static permittivity is 17.14 ± 0.30. Worked out again, it changes by 0.276 with every frequency raised by 0.78%, as the tests moved the first frozen mode, with its noise added in quadrature; by 0.113 with the Born charges raised by the program's estimate of their error; by 0.025 with ε∞ raised by the program's estimate of its error. In quadrature those give 0.299.

The error bars are numerical, and rounded up. They leave out the functional's own error, which is usually the larger, and all effects of temperature.

```
Our DFT code, r²SCAN, ε∞ and the Born charges: 28 atoms (P4_322 at rest), 3×3×2 k-points, 500 eV, 8 s on one NVIDIA H100 GPU
```

## Limits

The static value is harmonic, at 0 K and fixed cell shape, and leaves out any conduction by ions or electrons. The gap in r²SCAN is 0.80 eV. Such functionals usually make gaps too narrow, which makes ε∞ too high.
